# Growing a film: the amorphous limit and substrates: GdTlSnS4, polymorph S1

The nominal charges in GdTlSnS4 are Gd +3, Tl +1, Sn +4 and S -2.

Five copies of S1, of 112 atoms each, were melted in the learned potential at 2500 K, which is superheated and no melting point, and held there for 8 ps. Each liquid was relaxed as it stood, and also cooled from 1875 to 500 K at 43 K/ps and then relaxed.

To melt it, the crystal was expanded and heated in steps. The slowest element's mean square displacement in each step, as the median of the five, and then in each held liquid over its second half:
```
1200 K  0.39 Å²
1600 K  0.75 Å²
2000 K  1.36 Å²
2500 K  7.15 Å²
in the liquids: 9.1 15.4 10.1 11.6 14.0 Å²
```

Energies in meV/atom at 0 K. Strongest Bragg peak (S1 has 1.00; above 0.5 not counted as a glass). Share of the nominal anions bonded to another one.
```
melt  quench   E - E(S1)  V/V(S1)  Bragg peak  paired anions
   1  at once     +226.9     1.08        0.12           0.45
   2  at once     +245.7     1.13        0.24           0.41
   3  at once     +214.1     1.12        0.18           0.39
   4  at once     +233.9     1.11        0.13           0.42
   5  at once     +194.2     1.10        0.18           0.36
   1  cooled      +171.8     1.11        0.16           0.30
   2  cooled      +179.3     1.12        0.13           0.25
   3  cooled      +181.6     1.11        0.12           0.28
   4  cooled      +152.0     1.14        0.14           0.22
   5  cooled      +172.7     1.12        0.12           0.33
at once: 5 glasses, lowest +194.2, mean +223.0, standard deviation 19.7
cooled: 5 glasses, lowest +152.0, mean +171.5, standard deviation 11.7
```

The samples are small and were cooled in picoseconds, so a real amorphous film would lie lower, and the limit is an upper bound. The standard deviation is between melts, and leaves out the error of the potential. Only lattices were compared, with nothing calculated of the interface or of reactions at it. Matches in large cells often arise by chance. The glasses have more bonds between anions than the crystal, so they aren't quite the same compound in another arrangement.

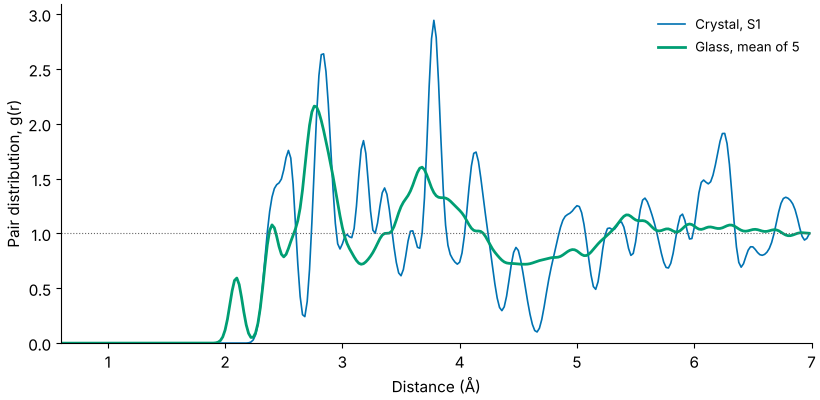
The pair distribution of all atoms in S1 and in the cooled glasses, broadened by 0.05 Å.

Each close polymorph's matches follow. Planes are indexed in the conventional cell on the first line, and a positive strain stretches the film.

```
S1: Pmc2_1, a b c 3.804 15.874 11.244, angles 90.0 90.0 90.0, from DFT
substrate  face        film plane  cells, film:substrate  area (Å²)  film's strains (%)
CaF2       (0 0 1)     (0 1 0)                       1:3       43.9  +2.11 +0.62
SrTiO3     (1 1 0)     (0 1 0)                       1:2       43.0  +2.45 -1.97
Si         (0 0 1)     (0 1 0)                       1:3       44.3  +2.53 +1.02
GaP        (0 0 1)     (0 1 0)                       1:3       44.4  +2.61 +1.11
LaAlO3     (0 1 -1 2)  (0 1 0)                       2:3       85.8  +0.88 -0.62
NdGaO3     (1 0 1)     (0 0 1)                       2:2      119.2  +1.35 -2.60
substrates that match: 6 of 29
```

```
S2: Pm, a b c 11.258 3.810 31.814, angles 90.0 90.0 90.0, from DFT
substrate  face        film plane  cells, film:substrate  area (Å²)  film's strains (%)
CaF2       (0 0 1)     (0 0 1)                       1:3       43.9  +1.99 +0.47
SrTiO3     (1 1 0)     (0 0 1)                       1:2       43.0  +2.29 -2.09
Si         (0 0 1)     (0 0 1)                       1:3       44.3  +2.40 +0.87
GaP        (0 0 1)     (0 0 1)                       1:3       44.4  +2.49 +0.95
LaAlO3     (0 1 -1 2)  (0 0 1)                       2:3       85.8  +0.76 -0.76
substrates that match: 5 of 29
```

```
S9: Pmc2_1, a b c 3.828 15.662 11.268, angles 90.0 90.0 90.0, from DFT
substrate  face        film plane  cells, film:substrate  area (Å²)  film's strains (%)
CaF2       (0 0 1)     (0 1 0)                       1:3       43.9  +1.90 -0.03
SrTiO3     (1 1 0)     (0 1 0)                       1:2       43.0  +1.79 -2.18
Si         (0 0 1)     (0 1 0)                       1:3       44.3  +2.31 +0.38
GaP        (0 0 1)     (0 1 0)                       1:3       44.4  +2.40 +0.46
NaCl       (0 0 1)     (0 0 1)                       1:4       61.6  +2.53 +0.25
LaAlO3     (0 1 -1 2)  (0 1 0)                       2:3       85.8  +0.66 -1.25
substrates that match: 9 of 29, the first 6 shown
```

```
S16: P1, a b c 3.810 11.317 15.737, angles 88.5 90.0 89.9, from DFT
substrate  face        film plane  cells, film:substrate  area (Å²)  film's strains (%)
CaF2       (0 0 1)     (0 0 1)                       1:3       43.9  +1.47 +0.46
Si         (0 0 1)     (0 0 1)                       1:3       44.3  +1.88 +0.86
GaP        (0 0 1)     (0 0 1)                       1:3       44.4  +1.96 +0.95
SrTiO3     (1 1 0)     (0 0 1)                       1:2       43.0  +2.29 -2.60
LaAlO3     (0 1 -1 2)  (0 0 1)                       2:3       85.8  +0.22 -0.76
NdGaO3     (1 0 1)     (0 1 0)                       2:2      119.2  +1.20 -1.75
substrates that match: 6 of 29
```

```
S6: Pm, a b c 15.968 3.804 22.305, angles 90.0 90.5 90.0, from DFT
substrate  face        film plane  cells, film:substrate  area (Å²)  film's strains (%)
CaF2       (1 1 0)     (0 0 1)                       1:3       62.1  +1.69 +0.62
Si         (1 1 0)     (0 0 1)                       1:3       62.6  +2.10 +1.03
GaP        (1 1 0)     (0 0 1)                       1:3       62.8  +2.19 +1.11
SrTiO3     (0 0 1)     (0 0 1)                       1:4       60.7  +2.45 -2.38
substrates that match: 4 of 29
```

```
S3: P1, a b c 3.807 11.269 31.666, angles 89.3 90.0 89.9, from DFT
substrate  face        film plane  cells, film:substrate  area (Å²)  film's strains (%)
CaF2       (0 0 1)     (0 0 1)                       1:3       43.9  +1.90 +0.54
Si         (0 0 1)     (0 0 1)                       1:3       44.3  +2.31 +0.94
SrTiO3     (1 1 0)     (0 0 1)                       1:2       43.0  +2.37 -2.19
GaP        (0 0 1)     (0 0 1)                       1:3       44.4  +2.39 +1.03
LaAlO3     (0 1 -1 2)  (0 0 1)                       2:3       85.8  +0.65 -0.69
substrates that match: 5 of 29
```

```
S8: Pm, a b c 15.846 3.815 22.441, angles 90.0 91.1 90.0, from DFT
substrate  face        film plane  cells, film:substrate  area (Å²)  film's strains (%)
GaP        (0 0 1)     (0 0 1)                       1:4       59.2  +0.81 -2.91
Si         (0 0 1)     (0 0 1)                       1:4       59.1  +0.73 -3.00
SrTiO3     (0 0 1)     (0 0 1)                       1:4       60.7  +2.15 -1.63
CaF2       (1 1 0)     (0 0 1)                       1:3       62.1  +2.48 +0.32
NaCl       (0 0 1)     (0 0 1)                       1:4       61.6  +2.89 -0.91
NdGaO3     (1 0 1)     (0 0 1)                       2:2      119.2  +1.06 -2.42
substrates that match: 6 of 29
```

```
S4: Pm, a b c 11.254 3.807 31.649, angles 90.0 90.3 90.0, from DFT
substrate  face        film plane  cells, film:substrate  area (Å²)  film's strains (%)
CaF2       (0 0 1)     (0 0 1)                       1:3       43.9  +2.03 +0.54
SrTiO3     (1 1 0)     (0 0 1)                       1:2       43.0  +2.37 -2.06
Si         (0 0 1)     (0 0 1)                       1:3       44.3  +2.44 +0.95
GaP        (0 0 1)     (0 0 1)                       1:3       44.4  +2.52 +1.03
LaAlO3     (0 1 -1 2)  (0 0 1)                       2:3       85.8  +0.79 -0.69
substrates that match: 5 of 29
```

```
S5: Pm, a b c 11.233 3.804 31.816, angles 90.0 90.4 90.0, from DFT
substrate  face        film plane  cells, film:substrate  area (Å²)  film's strains (%)
CaF2       (0 0 1)     (0 0 1)                       1:3       43.9  +2.21 +0.61
SrTiO3     (1 1 0)     (0 0 1)                       1:2       43.0  +2.44 -1.88
Si         (0 0 1)     (0 0 1)                       1:3       44.3  +2.62 +1.01
GaP        (0 0 1)     (0 0 1)                       1:3       44.4  +2.71 +1.10
LaAlO3     (0 1 -1 2)  (0 0 1)                       2:3       85.8  +0.97 -0.62
Cu         (1 1 1)     (0 0 1)                      2:15       82.4  -0.73 -2.95
substrates that match: 7 of 29, the first 6 shown
```

```
S7: P1, a b c 3.802 11.270 31.888, angles 90.8 90.3 90.0, from DFT
substrate  face        film plane  cells, film:substrate  area (Å²)  film's strains (%)
CaF2       (0 0 1)     (0 0 1)                       1:3       43.9  +1.88 +0.67
Si         (0 0 1)     (0 0 1)                       1:3       44.3  +2.29 +1.08
GaP        (0 0 1)     (0 0 1)                       1:3       44.4  +2.37 +1.16
SrTiO3     (1 1 0)     (0 0 1)                       1:2       43.0  +2.50 -2.20
LaAlO3     (0 1 -1 2)  (0 0 1)                       2:3       85.8  +0.64 -0.56
substrates that match: 5 of 29
```

```
S14: P1, a b c 3.825 11.311 31.290, angles 89.2 90.0 90.0, from DFT
substrate  face        film plane  cells, film:substrate  area (Å²)  film's strains (%)
CaF2       (0 0 1)     (0 0 1)                       1:3       43.9  +1.52 +0.06
Si         (0 0 1)     (0 0 1)                       1:3       44.3  +1.92 +0.46
GaP        (0 0 1)     (0 0 1)                       1:3       44.4  +2.01 +0.54
SrTiO3     (1 1 0)     (0 0 1)                       1:2       43.0  +1.88 -2.55
LaAlO3     (0 1 -1 2)  (0 0 1)                       2:3       85.8  +0.28 -1.16
substrates that match: 5 of 29
```

Those substrates' conventional cells, in Å, as relaxed in r²SCAN+rVV10:
```
CaF2     Fm-3m     5.413 5.413 5.413
SrTiO3   Pm-3m     3.897 3.897 3.897
Si       Fd-3m     5.434 5.434 5.434
GaP      F-43m     5.439 5.439 5.439
LaAlO3   R-3c      5.351 5.351 13.075
NdGaO3   Pnma      5.504 7.711 5.429
NaCl     Fm-3m     5.551 5.551 5.551
Cu       Fm-3m     3.561 3.561 3.561
```
